# Thermal expansion and heat capacity: Y2Ta2Po, polymorph S1

Y2Ta2Po is treated as an alloy, with no charges.

The potential here is PET-MAD (pet-mad-s v1.6.0), an open one that learned r²SCAN and covers these elements. It has no spin–orbit coupling, and no bar covers that. Po is given a mass of 208.98, and the heat and damage of radioactive decay are left out.

A harmonic crystal doesn't expand. A real one does because its frequencies change with strain, so that straining it can lower the phonons' free energy at the cost of some elastic energy. Two routes are taken. The first expands to first order about the static structure, which gives every direction. The second finds the least of the free energy over several volumes, which also gives the bulk modulus against temperature, but it keeps the static shape of the cell at each volume. Neither includes the change of frequency that the phonons' own amplitudes bring.

## Polymorph S1

The structure (Cmcm, 10 atoms) was taken from DFT and relaxed again in PET-MAD, since phonons need a structure at rest in the forces that are used. Its volume went from 26.379 to 26.912 Å³ per atom, a change of 2.0%, and the furthest that an atom moved within the cell was 0.034 Å. The conventional cell is then a = 4.260, b = 20.970 and c = 6.025 Å, with α = 90.0°, β = 90.0° and γ = 90.1°.

The force constants come from moving each of the 10 atoms of the primitive cell by ±0.02 Å along three axes, in a supercell of 190 atoms whose shortest repeat is 18.6 Å. On a mesh of 18×12×8 wave vectors, which avoids Γ, the frequencies reach 5.73 THz and average 3.30 THz. The lowest is 0.17 THz, so none is imaginary.

The mesh's modes are spread as follows, per atom of the crystal. Each mode is divided among the elements by their shares of its kinetic energy.

| Frequency (THz) | All | Y | Ta | Po |
| --- | --- | --- | --- | --- |
| 0.00 to 0.19 | 0.0002 | 0.0001 | 0.0001 | 0.0001 |
| 0.19 to 0.38 | 0.0019 | 0.0004 | 0.0009 | 0.0005 |
| 0.38 to 0.57 | 0.0044 | 0.0010 | 0.0022 | 0.0012 |
| 0.57 to 0.76 | 0.0116 | 0.0026 | 0.0059 | 0.0030 |
| 0.76 to 0.95 | 0.0172 | 0.0038 | 0.0089 | 0.0046 |
| 0.95 to 1.15 | 0.0282 | 0.0059 | 0.0154 | 0.0070 |
| 1.15 to 1.34 | 0.0411 | 0.0082 | 0.0218 | 0.0110 |
| 1.34 to 1.53 | 0.0638 | 0.0122 | 0.0307 | 0.0208 |
| 1.53 to 1.72 | 0.0889 | 0.0161 | 0.0374 | 0.0353 |
| 1.72 to 1.91 | 0.1184 | 0.0188 | 0.0424 | 0.0572 |
| 1.91 to 2.10 | 0.1750 | 0.0245 | 0.0601 | 0.0904 |
| 2.10 to 2.29 | 0.1722 | 0.0240 | 0.0626 | 0.0856 |
| 2.29 to 2.48 | 0.1743 | 0.0274 | 0.0558 | 0.0911 |
| 2.48 to 2.67 | 0.1594 | 0.0201 | 0.0868 | 0.0524 |
| 2.67 to 2.86 | 0.1453 | 0.0241 | 0.1018 | 0.0193 |
| 2.86 to 3.06 | 0.1483 | 0.0556 | 0.0659 | 0.0267 |
| 3.06 to 3.25 | 0.1135 | 0.0586 | 0.0420 | 0.0129 |
| 3.25 to 3.44 | 0.0794 | 0.0471 | 0.0287 | 0.0036 |
| 3.44 to 3.63 | 0.1464 | 0.1038 | 0.0309 | 0.0118 |
| 3.63 to 3.82 | 0.1919 | 0.1379 | 0.0396 | 0.0144 |
| 3.82 to 4.01 | 0.1922 | 0.1421 | 0.0320 | 0.0181 |
| 4.01 to 4.20 | 0.1861 | 0.1261 | 0.0504 | 0.0096 |
| 4.20 to 4.39 | 0.1399 | 0.0830 | 0.0489 | 0.0080 |
| 4.39 to 4.58 | 0.1376 | 0.0736 | 0.0571 | 0.0069 |
| 4.58 to 4.77 | 0.0666 | 0.0332 | 0.0308 | 0.0026 |
| 4.77 to 4.97 | 0.0944 | 0.0262 | 0.0668 | 0.0014 |
| 4.97 to 5.16 | 0.0936 | 0.0181 | 0.0747 | 0.0008 |
| 5.16 to 5.35 | 0.1594 | 0.0730 | 0.0838 | 0.0026 |
| 5.35 to 5.54 | 0.0380 | 0.0252 | 0.0119 | 0.0009 |
| 5.54 to 5.73 | 0.0108 | 0.0070 | 0.0035 | 0.0002 |

### Heat capacity and entropy

With x = hν/kT, a mode adds k·x²eˣ/(eˣ − 1)² to the heat capacity, k[x/(eˣ − 1) − ln(1 − e⁻ˣ)] to the entropy, and hν/2 + kT ln(1 − e⁻ˣ) to the free energy. These are averaged over the mesh, and given per atom. The mean square frequency is 12.26 THz², which corresponds to a Debye temperature of (h/k)·√(5⟨ν²⟩/3) = 217 K.

| T (K) | Free energy (meV) | Energy (meV) | Entropy (k) | Cv (k) | Cv (J/(g K)) |
| --- | --- | --- | --- | --- | --- |
| 0 | 20.46 | 20.46 | 0.0000 | 0.0000 | 0.0000 |
| 30 | 20.28 | 20.97 | 0.2699 | 0.6645 | 0.0369 |
| 40 | 19.94 | 21.73 | 0.5192 | 1.0840 | 0.0602 |
| 50 | 19.37 | 22.83 | 0.8019 | 1.4518 | 0.0806 |
| 75 | 16.86 | 26.70 | 1.5218 | 2.0776 | 0.1154 |
| 100 | 12.87 | 31.57 | 2.1702 | 2.4125 | 0.1340 |
| 125 | 7.57 | 36.99 | 2.7306 | 2.5997 | 0.1444 |
| 150 | 1.16 | 42.72 | 3.2153 | 2.7120 | 0.1506 |
| 200 | −14.49 | 54.70 | 4.0142 | 2.8320 | 0.1572 |
| 250 | −33.21 | 67.04 | 4.6531 | 2.8906 | 0.1605 |
| 300 | −54.43 | 79.57 | 5.1833 | 2.9233 | 0.1623 |
| 350 | −77.76 | 92.21 | 5.6355 | 2.9433 | 0.1634 |
| 400 | −102.91 | 104.92 | 6.0294 | 2.9564 | 0.1642 |
| 450 | −129.65 | 117.68 | 6.3782 | 2.9655 | 0.1647 |
| 500 | −157.82 | 130.47 | 6.6910 | 2.9720 | 0.1650 |
| 600 | −217.89 | 156.12 | 7.2337 | 2.9805 | 0.1655 |
| 700 | −282.25 | 181.83 | 7.6936 | 2.9857 | 0.1658 |
| 800 | −350.31 | 207.58 | 8.0925 | 2.9890 | 0.1660 |
| 900 | −421.59 | 233.34 | 8.4447 | 2.9913 | 0.1661 |
| 1000 | −495.74 | 259.13 | 8.7599 | 2.9930 | 0.1662 |

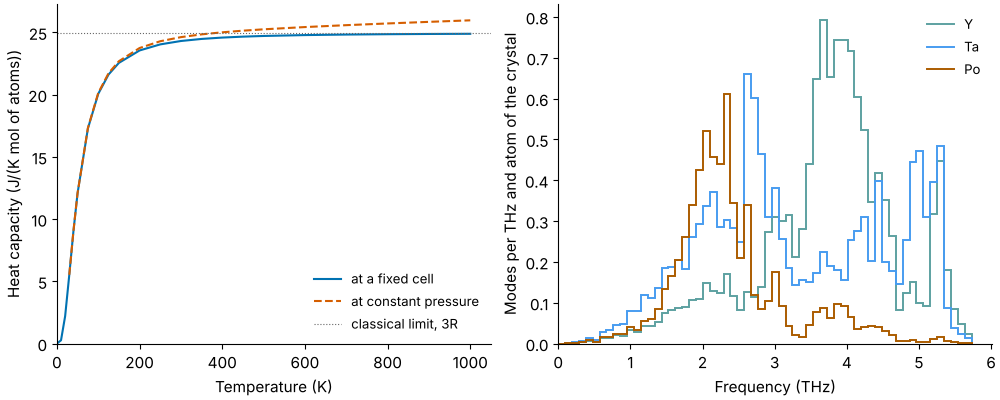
The lattice's heat capacity in S1 (left), and the density of the phonons from which it comes, divided among the elements by their shares of each mode's kinetic energy (right).

### Stiffness

The cell was strained by ±0.6% in each of the six Voigt directions, with shears as engineering strains, and its atoms were relaxed each time. x, y and z are the Cartesian axes in which the conventional cell's unit vectors are a = (1.000, 0.000, 0.000), b = (0.000, 1.000, 0.000), c = (0.000, 0.000, 1.000). Stresses are in GPa, and positive in tension.

| Strain | xx | yy | zz | yz | xz | xy | Energy (meV/atom) | Largest shift (Å) |
| --- | --- | --- | --- | --- | --- | --- | --- | --- |
| +xx | 0.572 | 0.323 | 0.467 | 0.000 | 0.001 | 0.004 | 0.291 | 0.010 |
| −xx | −0.597 | −0.330 | −0.464 | 0.000 | 0.000 | −0.004 | 0.299 | 0.009 |
| +yy | 0.316 | 0.604 | 0.259 | −0.001 | 0.001 | 0.002 | 0.307 | 0.009 |
| −yy | −0.337 | −0.633 | −0.262 | 0.002 | 0.000 | −0.002 | 0.317 | 0.008 |
| +zz | 0.462 | 0.258 | 0.972 | 0.001 | 0.000 | −0.001 | 0.494 | 0.004 |
| −zz | −0.468 | −0.264 | −1.012 | −0.001 | −0.001 | 0.001 | 0.507 | 0.004 |
| +yz | −0.002 | 0.000 | −0.001 | 0.185 | 0.000 | 0.000 | 0.093 | 0.004 |
| −yz | −0.001 | 0.003 | −0.004 | −0.184 | 0.000 | 0.000 | 0.093 | 0.004 |
| +xz | −0.002 | −0.001 | −0.002 | 0.001 | 0.243 | −0.001 | 0.122 | 0.000 |
| −xz | −0.003 | −0.002 | −0.003 | 0.000 | −0.242 | 0.001 | 0.122 | 0.000 |
| +xy | −0.003 | −0.002 | 0.000 | 0.001 | −0.001 | 0.262 | 0.132 | 0.004 |
| −xy | −0.012 | −0.007 | 0.002 | 0.000 | 0.001 | −0.262 | 0.132 | 0.004 |

Each column of the stiffness is the difference between two such stresses over 0.012. So C₁₁ = (0.572 − (−0.597))/0.012 = 97.5 GPa. Making the matrix symmetric and giving it the relaxed structure's symmetry changes no entry by more than 0.1 GPa.

| C (GPa) | xx | yy | zz | yz | xz | xy |
| --- | --- | --- | --- | --- | --- | --- |
| xx | 97.5 | 54.4 | 77.6 | 0.0 | 0.1 | 0.7 |
| yy | 54.4 | 103.1 | 43.5 | −0.2 | 0.1 | 0.4 |
| zz | 77.6 | 43.5 | 165.4 | 0.2 | 0.1 | −0.2 |
| yz | 0.0 | −0.2 | 0.2 | 30.8 | 0.1 | 0.1 |
| xz | 0.1 | 0.1 | 0.1 | 0.1 | 40.4 | −0.1 |
| xy | 0.7 | 0.4 | −0.2 | 0.1 | −0.1 | 43.7 |

Its least eigenvalue is 30.8 GPa, so it resists every strain. Its inverse is the compliance S, and one over the sum of S's upper left nine entries is the static bulk modulus under even pressure, 74.9 GPa.

### Grüneisen parameters

The force constants were calculated again in each of the twelve strained cells. A mode with eigenvector e and angular frequency ω then has γᵢ = −⟨e|∂D/∂εᵢ|e⟩/(2ω²) = −∂ln ω/∂εᵢ, where D is the dynamical matrix, and its volume parameter is the mean of γ along x, y and z. The optical modes at Γ are these. Modes within 0.005 THz share their mean.

| Mode | THz | Mostly | γ xx | γ yy | γ zz | γ volume |
| --- | --- | --- | --- | --- | --- | --- |
| 4 | 1.44 | Po 57% | 0.12 | −0.23 | 3.00 | 0.96 |
| 5 | 1.88 | Y 38% | 2.64 | 0.36 | 1.01 | 1.34 |
| 6 | 1.89 | Po 47% | 2.64 | 0.36 | 1.01 | 1.34 |
| 7 | 2.01 | Po 75% | 2.65 | 3.52 | 0.59 | 2.26 |
| 8 | 2.45 | Po 71% | 0.91 | 0.56 | 1.03 | 0.84 |
| 9 | 2.56 | Po 54% | 1.47 | −0.73 | 1.94 | 0.89 |
| 10 | 2.59 | Y 57% | 0.65 | 2.87 | 0.17 | 1.23 |
| 11 | 2.61 | Ta 59% | 0.31 | 1.36 | 0.97 | 0.88 |
| 12 | 2.62 | Ta 94% | 0.26 | 1.07 | −0.35 | 0.33 |
| 13 | 2.84 | Ta 43% | 2.17 | 3.13 | 1.73 | 2.34 |
| 14 | 3.01 | Ta 42% | 1.82 | 3.32 | −0.01 | 1.71 |
| 15 | 3.56 | Y 86% | 0.61 | 3.97 | 0.16 | 1.58 |
| 16 | 3.62 | Y 76% | 1.44 | 0.49 | 3.82 | 1.91 |
| 17 | 3.84 | Y 85% | 2.69 | 1.50 | 0.67 | 1.62 |
| 18 | 3.88 | Ta 98% | 2.29 | 0.07 | 1.23 | 1.20 |
| 19 | 3.91 | Y 61% | 2.21 | 1.23 | 1.36 | 1.60 |
| 20 | 3.92 | Y 52% | 1.93 | 0.22 | 3.09 | 1.75 |
| 21 | 4.01 | Y 71% | 2.06 | 2.22 | 0.78 | 1.69 |
| 22 | 4.02 | Y 55% | 1.96 | 1.96 | 0.61 | 1.51 |
| 23 | 4.31 | Y 84% | 1.16 | 0.87 | 4.57 | 2.20 |
| 24 | 4.50 | Y 55% | 1.51 | 1.43 | 0.39 | 1.11 |
| 25 | 4.59 | Y 84% | 0.99 | 1.12 | 4.43 | 2.18 |
| 26 | 4.87 | Ta 68% | −0.05 | 0.00 | 2.33 | 0.76 |
| 27 | 4.97 | Y 88% | 1.20 | 1.07 | −0.42 | 0.62 |
| 28 | 5.01 | Ta 95% | 2.72 | −0.06 | 0.57 | 1.07 |
| 29 | 5.14 | Ta 90% | 1.64 | 0.22 | 1.57 | 1.15 |
| 30 | 5.39 | Ta 50% | 0.91 | 0.65 | −0.50 | 0.35 |

Over the whole mesh, with the branches numbered by frequency at each wave vector:

| Branch | Range (THz) | Mean γ | Its standard deviation | Heat capacity at 300 K (k) | Mostly |
| --- | --- | --- | --- | --- | --- |
| 1 | 0.17 to 1.72 | 1.25 | 0.57 | 0.997 | Ta 56% |
| 2 | 0.22 to 1.87 | 1.34 | 0.51 | 0.996 | Ta 50% |
| 3 | 0.41 to 1.98 | 1.38 | 0.42 | 0.994 | Po 47% |
| 4 | 1.09 to 2.05 | 1.26 | 0.32 | 0.993 | Po 51% |
| 5 | 1.32 to 2.16 | 1.45 | 0.40 | 0.992 | Po 53% |
| 6 | 1.91 to 2.24 | 1.32 | 0.30 | 0.991 | Po 48% |
| 7 | 1.96 to 2.36 | 1.22 | 0.34 | 0.990 | Po 52% |
| 8 | 2.15 to 2.43 | 1.22 | 0.25 | 0.989 | Po 56% |
| 9 | 2.30 to 2.68 | 1.08 | 0.22 | 0.987 | Po 48% |
| 10 | 2.39 to 2.71 | 1.00 | 0.24 | 0.986 | Ta 51% |
| 11 | 2.59 to 2.87 | 1.08 | 0.47 | 0.985 | Ta 70% |
| 12 | 2.65 to 2.94 | 1.29 | 0.31 | 0.984 | Ta 67% |
| 13 | 2.77 to 3.09 | 1.53 | 0.32 | 0.982 | Ta 48% |
| 14 | 2.88 to 3.21 | 1.45 | 0.27 | 0.980 | Y 43% |
| 15 | 3.09 to 3.55 | 1.67 | 0.32 | 0.977 | Y 65% |
| 16 | 3.11 to 3.69 | 1.73 | 0.24 | 0.976 | Y 63% |
| 17 | 3.26 to 3.79 | 1.71 | 0.22 | 0.973 | Y 68% |
| 18 | 3.46 to 3.84 | 1.78 | 0.29 | 0.972 | Y 73% |
| 19 | 3.59 to 3.99 | 1.68 | 0.27 | 0.970 | Y 72% |
| 20 | 3.63 to 4.03 | 1.77 | 0.28 | 0.968 | Y 72% |
| 21 | 3.85 to 4.19 | 1.64 | 0.27 | 0.967 | Y 77% |
| 22 | 3.91 to 4.23 | 1.55 | 0.33 | 0.965 | Y 65% |
| 23 | 3.99 to 4.32 | 1.49 | 0.34 | 0.963 | Y 61% |
| 24 | 4.04 to 4.46 | 1.54 | 0.40 | 0.961 | Y 60% |
| 25 | 4.29 to 4.77 | 1.58 | 0.36 | 0.958 | Y 61% |
| 26 | 4.31 to 4.90 | 1.19 | 0.31 | 0.955 | Ta 52% |
| 27 | 4.46 to 4.99 | 1.07 | 0.20 | 0.952 | Ta 65% |
| 28 | 4.89 to 5.26 | 1.01 | 0.18 | 0.947 | Ta 77% |
| 29 | 5.06 to 5.35 | 0.84 | 0.23 | 0.944 | Ta 56% |
| 30 | 5.25 to 5.73 | 0.53 | 0.17 | 0.940 | Y 58% |

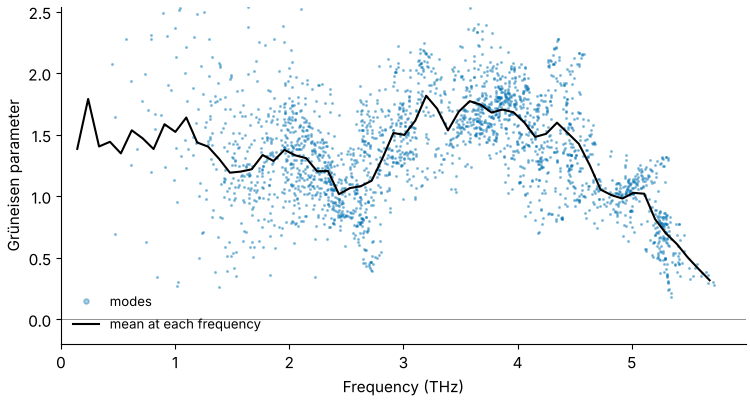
The volume Grüneisen parameters of 2,500 modes of S1 picked at random from the mesh, of which 10 lie outside the plot. A positive one softens as the crystal swells. Modes with a negative one hold 0.0% of the heat capacity at 300 K.

### Expansion to first order

Warming at a fixed cell builds up a thermal pressure, positive in compression, whose slope with temperature is Σ c·γᵢ/V over the modes, where c is a mode's heat capacity. Letting the cell yield turns that into α = S·Σ c·γ/V. At 300 K, Cv = 2.9233 k per atom and V = 26.912 Å³ per atom, so Cv/V = 1.4997 MPa/K.

| Direction | γ, weighted by heat capacity | Thermal pressure's slope (MPa/K) | α (10⁻⁶/K) |
| --- | --- | --- | --- |
| xx | 1.652 | 2.477 | 23.31 |
| yy | 1.088 | 1.632 | 3.43 |
| zz | 1.331 | 1.996 | 0.24 |
| yz | 0.021 | 0.032 | 1.10 |
| xz | −0.024 | −0.036 | −0.95 |
| xy | 0.022 | 0.033 | 0.35 |

The first three add up to a volume coefficient of 27.0×10⁻⁶/K, and the shears are engineering strains. The tensor's principal values are 0.1, 3.5, 23.3×10⁻⁶/K. Zero-point motion alone swells the static cell by 0.21% in volume. The heat capacity at constant pressure adds T·V·α·C·α, which is 0.0374 k per atom at 300 K.

| T (K) | γ = αBV/Cv | α along a (10⁻⁶/K) | along b | along c | α volume | Volume over the static one (%) | Cp (J/(K mol of atoms)) |
| --- | --- | --- | --- | --- | --- | --- | --- |
| 30 | 1.389 | 7.15 | 0.37 | −1.21 | 6.32 | 0.219 | 5.527 |
| 40 | 1.385 | 10.39 | 1.06 | −1.17 | 10.28 | 0.227 | 9.020 |
| 50 | 1.381 | 13.08 | 1.63 | −0.99 | 13.72 | 0.239 | 12.085 |
| 75 | 1.369 | 17.50 | 2.48 | −0.52 | 19.47 | 0.281 | 17.315 |
| 100 | 1.361 | 19.82 | 2.88 | −0.23 | 22.48 | 0.334 | 20.131 |
| 125 | 1.356 | 21.11 | 3.09 | −0.06 | 24.14 | 0.393 | 21.719 |
| 150 | 1.354 | 21.87 | 3.21 | 0.04 | 25.13 | 0.454 | 22.684 |
| 200 | 1.350 | 22.69 | 3.34 | 0.15 | 26.18 | 0.583 | 23.741 |
| 250 | 1.349 | 23.08 | 3.40 | 0.21 | 26.69 | 0.715 | 24.287 |
| 300 | 1.348 | 23.31 | 3.43 | 0.24 | 26.98 | 0.850 | 24.616 |
| 350 | 1.347 | 23.44 | 3.45 | 0.26 | 27.15 | 0.985 | 24.839 |
| 400 | 1.347 | 23.53 | 3.47 | 0.27 | 27.27 | 1.121 | 25.004 |
| 450 | 1.347 | 23.59 | 3.48 | 0.28 | 27.34 | 1.258 | 25.135 |
| 500 | 1.347 | 23.64 | 3.48 | 0.28 | 27.40 | 1.394 | 25.244 |
| 600 | 1.347 | 23.69 | 3.49 | 0.29 | 27.48 | 1.669 | 25.425 |
| 700 | 1.346 | 23.73 | 3.50 | 0.30 | 27.52 | 1.944 | 25.578 |
| 800 | 1.346 | 23.75 | 3.50 | 0.30 | 27.55 | 2.219 | 25.715 |
| 900 | 1.346 | 23.77 | 3.50 | 0.30 | 27.57 | 2.495 | 25.844 |
| 1000 | 1.346 | 23.78 | 3.50 | 0.30 | 27.58 | 2.771 | 25.966 |

Under 30 K the mesh is too coarse for the few modes that count.

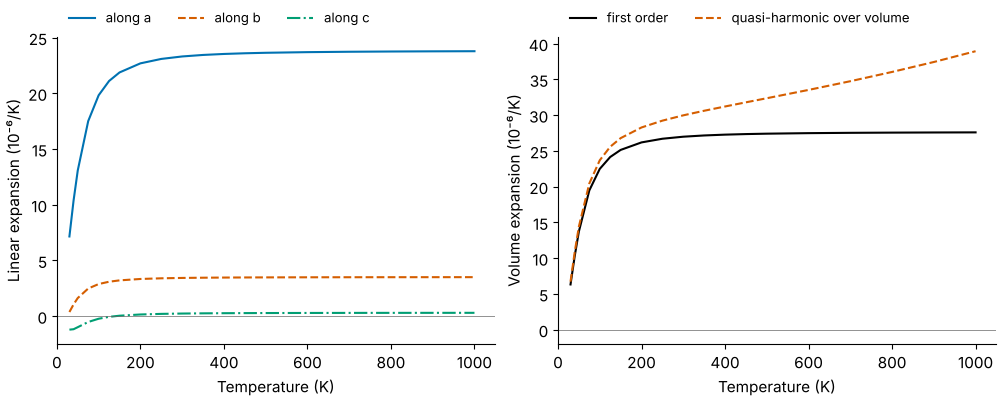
The coefficients of thermal expansion of S1, along the conventional cell's axes to first order (left) and of its volume (right). The quasi-harmonic curve ends where its least free energy leaves the volumes in the fit, or at 1,000 K.

### The quasi-harmonic approximation over volume

At each of these volumes the cell's shape and the atoms were relaxed in the static potential, and the phonons were calculated again. Energies are in meV per atom, the static one being measured from the static minimum.

| Change (%) | Volume (Å³/atom) | Static energy | Static pressure (GPa) | Lowest mode (THz) | Mean (THz) | Phonons' free energy at 0 K | 300 K | 600 K | 900 K | In the fit |
| --- | --- | --- | --- | --- | --- | --- | --- | --- | --- | --- |
| 0.0 | 26.912 | 0.00 | 0.000 | 0.17 | 3.298 | 20.46 | −54.43 | −217.89 | −421.59 | yes |
| 1.0 | 27.181 | 0.62 | −0.730 | 0.16 | 3.254 | 20.19 | −55.54 | −220.06 | −424.85 | yes |
| 2.0 | 27.450 | 2.43 | −1.418 | 0.16 | 3.210 | 19.92 | −56.67 | −222.30 | −428.19 | yes |
| 3.5 | 27.854 | 7.22 | −2.361 | 0.16 | 3.145 | 19.51 | −58.42 | −225.73 | −433.32 | yes |
| 5.0 | 28.258 | 14.22 | −3.177 | 0.15 | 3.085 | 19.14 | −60.14 | −229.13 | −438.41 | yes |
| 7.0 | 28.796 | 26.37 | −3.994 | 0.14 | 3.044 | 18.88 | −61.45 | −231.73 | −442.29 | no |
| 9.5 | 29.469 | 44.83 | −4.860 | 0.14 | 3.028 | 18.78 | −61.53 | −231.85 | −442.48 | no |

The scan's 2 volumes below the static one aren't shown, and the fit uses 2 of them.

Modes that are imaginary or under 0.1 THz are left out of the sums, and take their entropy with them. So the fit uses the longest run of volumes round the static one in which a real lowest mode keeps a third of its frequency, the share that is left out changes by under 0.05%, the cell relaxed, and the results lie on smooth curves.

The static energy is fitted by a third-order Birch–Murnaghan curve, which gives the calculated pressures within 0.03 GPa, and the phonons' free energy by a parabola, which misses it at 300 K by at most 0.028 meV per atom. Their sum F is least at the equilibrium volume. There B = V·∂²F/∂V², α = (∂s/∂V)/B with s the entropy, and Cp = Cv + T·V·B·α².

| T (K) | Volume (Å³/atom) | B (GPa) | α volume (10⁻⁶/K) | The same to first order | Cp (J/(K mol of atoms)) |
| --- | --- | --- | --- | --- | --- |
| 0 | 26.9679 | 74.3 | 0.0 | 0.0 | 0.000 |
| 50 | 26.9754 | 74.0 | 14.4 | 13.7 | 12.132 |
| 75 | 26.9876 | 73.7 | 20.4 | 19.5 | 17.356 |
| 100 | 27.0022 | 73.3 | 23.7 | 22.5 | 20.163 |
| 125 | 27.0192 | 72.9 | 25.6 | 24.1 | 21.744 |
| 150 | 27.0366 | 72.6 | 26.8 | 25.1 | 22.703 |
| 200 | 27.0743 | 71.7 | 28.3 | 26.2 | 23.754 |
| 250 | 27.1129 | 70.9 | 29.2 | 26.7 | 24.298 |
| 300 | 27.1534 | 70.1 | 30.0 | 27.0 | 24.629 |
| 350 | 27.1944 | 69.3 | 30.6 | 27.2 | 24.857 |
| 400 | 27.2363 | 68.5 | 31.2 | 27.3 | 25.029 |
| 450 | 27.2796 | 67.6 | 31.8 | 27.3 | 25.171 |
| 500 | 27.3234 | 66.8 | 32.4 | 27.4 | 25.294 |
| 600 | 27.4134 | 65.0 | 33.5 | 27.5 | 25.513 |
| 700 | 27.5071 | 63.3 | 34.7 | 27.5 | 25.716 |
| 800 | 27.6046 | 61.5 | 36.0 | 27.5 | 25.920 |
| 900 | 27.7059 | 59.7 | 37.4 | 27.6 | 26.132 |
| 1000 | 27.8118 | 57.8 | 38.9 | 27.6 | 26.358 |

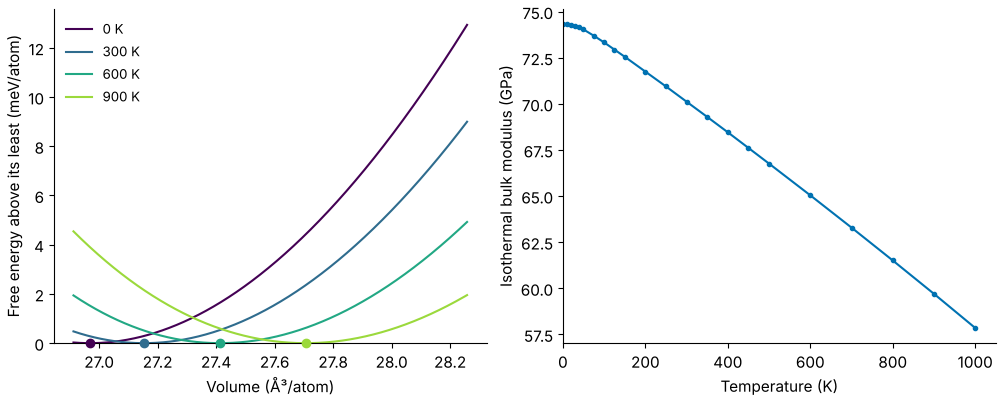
The fitted quasi-harmonic free energy of S1 against volume, each curve measured from its own lowest value, with a dot on each minimum that lies inside the range (left). The bulk modulus is the curvature at the minimum (right). Volumes below the static one aren't shown.

### Error bars

The first-order calculation was repeated with a supercell of 90 atoms, a mesh of 14×10×6 and strains of ±1.0%. Its lowest mode is 0.20 THz. At 300 K the two runs give the following.

| Run | α along a (10⁻⁶/K) | along b | along c | α volume | γ = αBV/Cv | Static B (GPa) | Cp (J/(K mol of atoms)) | Entropy (J/(K mol of atoms)) |
| --- | --- | --- | --- | --- | --- | --- | --- | --- |
| Main | 23.31 | 3.43 | 0.24 | 26.98 | 1.35 | 74.94 | 24.62 | 43.10 |
| Repeated | 19.10 | 5.05 | 2.11 | 26.26 | 1.31 | 74.87 | 24.58 | 43.10 |

The fit over volume was repeated without an outer volume.

| Fit | B (GPa) | α volume (10⁻⁶/K) |
| --- | --- | --- |
| All volumes | 70.11 | 29.97 |
| Without the smallest | 70.88 | 29.84 |
| Without the largest | 69.81 | 30.24 |

The potential was tested against r²SCAN+rVV10 in a cell of 20 atoms of S1, at rest and with every atom moved at random by about 0.06 Å along each axis, one way and then the opposite way. The part of the forces that changes sign is harmonic, and the part that keeps its sign is anharmonic.

| Part | DFT's rms force (eV/Å) | The potential's over DFT's, by least squares | Rms miss |
| --- | --- | --- | --- |
| Harmonic | 0.5604 | 1.04 | 18% |
| Anharmonic | 0.1107 | 0.87 | 30% |

Scaling each set of constants to match DFT gives a further row. The expansion goes as the cubic constants over the square of the harmonic ones, γ as their plain ratio, B as the harmonic ones, and the entropy as −1.5R times their logarithm.

| Value | Source | Arithmetic | Change |
| --- | --- | --- | --- |
| Volume expansion, first order (10⁻⁶/K) | supercell, mesh and strain | 26.26 − 26.98 | −0.72 |
| Volume expansion, first order (10⁻⁶/K) | the two theories | 29.97 − 26.98 | 2.99 |
| Volume expansion, first order (10⁻⁶/K) | the potential against DFT | 26.98 × (1.04²/0.87 − 1) | 6.56 |
| Volume expansion, quasi-harmonic over volume (10⁻⁶/K) | the two theories | 26.98 − 29.97 | −2.99 |
| Volume expansion, quasi-harmonic over volume (10⁻⁶/K) | the fit's range | 30.24 − 29.97 | 0.27 |
| Volume expansion, quasi-harmonic over volume (10⁻⁶/K) | the potential against DFT | 29.97 × (1.04²/0.87 − 1) | 7.29 |
| Grüneisen parameter, αBV/Cv | supercell, mesh and strain | 1.31 − 1.35 | −0.04 |
| Grüneisen parameter, αBV/Cv | the two theories | 2.99 × 0.0500, which is BV/Cv in 10⁶ K | 0.15 |
| Grüneisen parameter, αBV/Cv | the potential against DFT | 1.35 × (1.04/0.87 − 1) | 0.26 |
| Cp (J/(K mol of atoms)) | supercell, mesh and strain | 24.58 − 24.62 | −0.04 |
| Cp (J/(K mol of atoms)) | the expansion's bar | 2 × 7.25/26.98 × 0.31, which is Cp − Cv | 0.17 |
| Vibrational entropy (J/(K mol of atoms)) | supercell, mesh and strain | 43.10 − 43.10 | 0.00 |
| Vibrational entropy (J/(K mol of atoms)) | the potential against DFT | 1.5R × ln 1.04 | 0.49 |
| Static bulk modulus (GPa) | supercell, mesh and strain | 74.87 − 74.94 | −0.07 |
| Static bulk modulus (GPa) | the potential against DFT | 74.94 × (1/1.04 − 1) | −2.88 |
| Bulk modulus, quasi-harmonic over volume (GPa) | the fit's range | 70.88 − 70.11 | 0.77 |
| Bulk modulus, quasi-harmonic over volume (GPa) | the potential against DFT | 70.11 × (1/1.04 − 1) | −2.70 |

A value's bar is the root of the sum of the squares of its changes, and at least one in the last place that is printed.

## The polymorph's values

| At 300 K | Value | Error bar | The bar covers |
| --- | --- | --- | --- |
| Volume expansion, first order (10⁻⁶/K) | 27.0 | ±7.2 | supercell, mesh and strain; the two theories; the potential against DFT |
| Volume expansion, quasi-harmonic over volume (10⁻⁶/K) | 30.0 | ±7.9 | the two theories; the fit's range; the potential against DFT |
| Grüneisen parameter, αBV/Cv | 1.35 | ±0.30 | supercell, mesh and strain; the two theories; the potential against DFT |
| Cp (J/(K mol of atoms)) | 24.62 | ±0.17 | supercell, mesh and strain; the expansion's bar |
| Vibrational entropy (J/(K mol of atoms)) | 43.10 | ±0.49 | supercell, mesh and strain; the potential against DFT |
| Static bulk modulus (GPa) | 74.9 | ±2.9 | supercell, mesh and strain; the potential against DFT |
| Bulk modulus, quasi-harmonic over volume (GPa) | 70.1 | ±2.8 | the fit's range; the potential against DFT |
| Cp (J/(g K)) | 0.164 | ±0.001 | supercell, mesh and strain; the expansion's bar |
| Debye temperature of the hot limit, from the mean square frequency (K) | 217 | not calculated | nothing |

The linear expansion of S1 at 300 K, to first order and in 10⁻⁶/K, is:

| Run | Along a | Along b | Along c | Least principal value | Middle | Greatest |
| --- | --- | --- | --- | --- | --- | --- |
| Main | 23.3 | 3.4 | 0.2 | 0.1 | 3.5 | 23.3 |
| Repeated with other settings | 19.1 | 5.0 | 2.1 | 2.0 | 5.1 | 19.1 |

No bar covers anharmonicity beyond the quasi-harmonic level or the functional's error. The test against DFT enters only as overall ratios of the forces in a fixed cell, and strains nothing, so the potential's error can be far over these bars, most of all in the bulk modulus. As relaxed in the potential, S1 has only the symmetry P1 within the tolerance used, so tensors' entries that DFT's Cmcm forbids, and small differences between its equal sites, shouldn't be trusted. This potential isn't exactly invariant under rotation, so that need not be a real distortion. Values above room temperature assume that the phase survives. The electrons' heat capacity is left out.
